# The statistical mechanics of PtPb3Cl10

The nominal charges in PtPb3Cl10 are Pt +4, Pb +2 and Cl -1. This works out the orderings within each of its polymorphs, which polymorph is lowest at each temperature, and whether it would split into other compounds. These energies come from a learned interatomic potential, not from DFT, and are for static structures at zero pressure. Heights are in meV per atom above the lowest state that the search found. A structure is given by its space group, its conventional cell in Å and degrees, and one atom of each site, with its Wyckoff position and fractional coordinates. Wave vectors and meshes refer to the primitive cell that was calculated, which isn't always the one printed. An atom's neighbours are those within 1.2 times the distance of its nearest, with each distance scaled by the two atoms' covalent radii, and any within the sum of those radii.

## Exchanges

The energy in eV to exchange two atoms and relax, from the cheapest to the dearest exchange tried:
In S1, in a cell of 56 atoms: Pt with Pb, 2.50 to 3.06.
In S2, in a cell of 42 atoms: Pt with Pb, 1.32 to 2.93.
In S3, in a cell of 56 atoms: Pt with Pb, 2.31 to 3.14.
In S4, in a cell of 42 atoms: Pt with Pb, 2.47 to 3.35.
In S5, in a cell of 28 atoms: Pt with Pb, 2.23 to 2.77.
In S6, in a cell of 28 atoms: Pt with Pb, 1.00 to 2.70.
In S7, in a cell of 28 atoms: Pt with Pb, 1.98 to 2.66.
In S8, in a cell of 56 atoms: Pt with Pb, 2.29 to 2.56.
In S9, in a cell of 56 atoms: Pt with Pb, 2.57 to 3.00.
In S10, in a cell of 56 atoms: Pt with Pb, 2.44 to 3.85.
In S11, in a cell of 56 atoms: Pt with Pb, 2.09 to 2.95.
In S12, in a cell of 56 atoms: Pt with Pb, 2.28 to 2.78.

## Competing phases

41 phases of these elements were relaxed in the same potential. They are known or predicted structures, some with an element swapped. The lowest mixture of them with the composition PtPb3Cl10, by shares of the atoms, with formation energies in eV per atom:
0.4286 of PbCl2 (Pnma), -1.1407
0.5714 of PtPbCl6 (P-1), -0.7256
The mixture's formation energy is -0.9035 and that of the lowest state of PtPb3Cl10 is -0.8784 eV per atom, so the crystal lies 25.1 meV/atom above the mixture at 0 K, without zero-point energy. At 0 K in this potential, PtPb3Cl10 is unstable against decomposition into PbCl2 and PtPbCl6. A competing phase that the list lacks would raise that height.

Other phases, with the space group that each started in, its formation energy in eV per atom and its height in meV per atom above that mixture's plane, which isn't unique, as the mixture has fewer phases than elements:
Pt (Fm-3m) 0.000, 0
PtPb2Cl6 (P21/c) -0.879, +13
PbCl2 (Pnma) -1.122, +19
Pt (P63/mmc) 0.059, +59
PbCl2 (P42/mnm) -1.068, +73
Pt (Im-3m) 0.090, +90
Pt7Pb (Fm-3m) -0.012, +267
PbCl4 (C2/c) -0.597, +326
Pt5Pb (Cccm) 0.062, +434
PbCl5 (Pm) -0.406, +462
Pt3Pb (Pm-3m) -0.080, +478
Cl2 (Cmce) 0.000, +596
Pt16Pb7 (I-42m) -0.049, +630
Pt2Pb (Fd-3m) -0.069, +675
Cl2 (P42/ncm) 0.080, +676
PtPb (P63/mmc) -0.190, +926
Pt3Pb4 (R-3m) -0.144, +1131
Pt2Pb3 (P63/mmc) -0.144, +1195
Pt2Pb3 (Pnma) -0.119, +1219
PtPb2 (Fm-3m) -0.124, +1363
PtPb2 (I4/mcm) -0.106, +1381
PtPb2 (Pnnm) -0.099, +1388
Pt2Pb5 (C2/c) -0.081, +1512
PtPb3 (Cmcm) -0.080, +1593
PtPb4 (P4/nbm) -0.102, +1683
PtPb4 (Ccce) -0.088, +1697
Pb (Fm-3m) 0.000, +2231
Pb (P63/mmc) 0.005, +2236
Pb (P63/mmc) 0.009, +2239

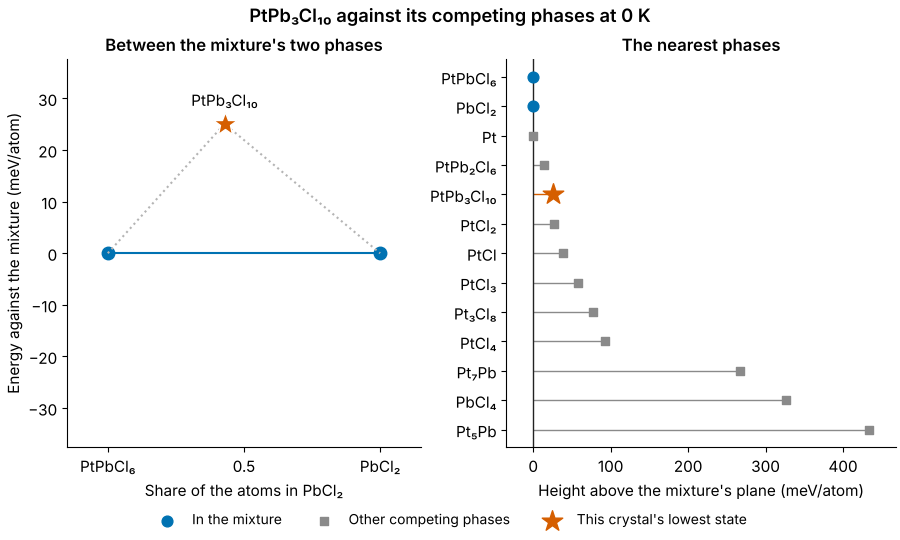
At 0 K the lowest state of PtPb3Cl10 lies 25.1 meV/atom above the lowest mixture of the competing phases that were tried, which by shares of the atoms is 57% PtPbCl6 and 43% PbCl2. On the right, the lowest form of each nearby phase is set against a plane through the mixture's energies. With fewer phases than elements that plane isn't unique, so the other phases' heights depend on its choice.

## The polymorphs against temperature

A polymorph is one ordered structure, or one framework with all its orderings, and states of nearly the same structure count as one. Its free energy is its static energy, with the free energy of its own orderings if it has any, plus harmonic vibrations, which for a framework are interpolated between those of up to three orderings. The symmetry copies of a framework's lowest ordering don't count as entropy in it. Polymorphs don't mix: at each temperature the crystal takes the one of lowest free energy. The harmonic estimate flatters floppy frameworks, above all when hot, and knows nothing of melting. Orderings are worked out for only a few frameworks at most, so any other polymorph has no entropy of mixing, and its free energy is an upper bound.

The polymorphs in order of free energy at 300 K, with the space group (at a tolerance of its own, so it can differ from the other tables') and the volume in Å³/atom of the lowest state, and the energy in meV per atom above the products: static, and then the free energy at 100, 300, 600 and 900 K:
S6, Cc, 26.15: +28.5; +27.1, +24.8, +21.2, +22.5
S3, P-1, 27.08: +26.4; +25.9, +24.9, +23.3, +26.6
S1, P-1, 26.37: +25.1; +25.1, +25.0, +25.0, +29.8
S5, P-1, 26.36: +27.3; +26.7, +25.6, +24.0, +27.2
S2, P1, 26.39: +26.2; +26.3, +26.4, +26.7, +31.8
S4, P1, 26.39: +26.7; +26.9, +27.2, +27.7, +33.0
S12, P21, 26.25: +29.5; +28.8, +27.3, +25.1, +27.7
S11, P1, 26.39: +29.4; +28.8, +27.5, +25.6, +28.5
S9, P2/c, 26.49: +29.1; +28.7, +27.7, +26.4, +29.8
S14, P21, 26.43: +29.7; +29.1, +27.9, +26.1, +29.1
S10, P21, 25.62: +29.1; +28.8, +28.0, +26.9, +30.6
S15, P-1, 26.26: +30.4; +29.8, +28.6, +26.8, +29.8
S35, P-1, 26.01: +32.8; +31.4, +28.9, +25.1, +26.1
S13, P-1, 25.26: +29.6; +29.5, +29.1, +28.5, +32.7
S7, P-1, 24.96: +28.8; +29.0, +29.1, +29.3, +34.4
S46, P-1, 26.20: +33.6; +32.1, +29.2, +24.8, +25.3
S8, P-1, 26.50: +29.0; +29.1, +29.3, +29.6, +34.7
S51, P-1, 26.24: +33.8; +32.4, +29.9, +26.0, +26.9
S56, P-1, 26.17: +34.3; +32.8, +30.3, +26.3, +27.1
S39, P-1, 25.75: +33.3; +32.2, +30.4, +27.5, +29.5
S69, P-1, 26.06: +35.4; +33.7, +30.5, +25.6, +25.6
S58, P1, 26.11: +34.4; +33.0, +30.5, +26.6, +27.6
S20, P21/m, 26.56: +31.4; +31.3, +30.9, +30.3, +34.6
S65, C2/m, 26.03: +35.2; +33.6, +31.0, +26.8, +27.5
S95, P21/c, 26.61: +36.9; +35.0, +31.6, +26.4, +26.0 (soft modes, so its free energy is rough)
S125, P1, 26.50: +38.1; +36.4, +33.2, +28.3, +28.2
S157, P-1, 25.94: +39.2; +37.3, +33.8, +28.4, +27.8 (soft modes, so its free energy is rough)
S252, P1, 26.29: +42.7; +40.9, +37.5, +32.4, +32.0 (soft modes, so its free energy is rough)

Would PtPb3Cl10 split into other compounds? At each temperature in K, its lowest polymorph, that polymorph's free energy in meV per atom above the products', so that it splits where this is positive, and the reaction:
0 (static): S1, +25.1; PtPb3Cl10 → 2 PbCl2 + PtPbCl6
100: S1, +25.1; PtPb3Cl10 → 2 PbCl2 + PtPbCl6
200: S1, +25.0; PtPb3Cl10 → 2 PbCl2 + PtPbCl6
300: S6, +24.8; PtPb3Cl10 → 2 PbCl2 + PtPbCl6
450: S6, +23.0; PtPb3Cl10 → 2 PbCl2 + PtPbCl6
600: S6, +21.2; PtPb3Cl10 → 2 PbCl2 + PtPbCl6
750: S6, +19.4; PtPb3Cl10 → 2 PbCl2 + PtPbCl6
900: S6, +22.5; PtPb3Cl10 → 3 PbCl2 + Pt + 2 Cl2 (gas)

In this potential, at 100, 200, 300, 450, 600 and 750 K PtPb3Cl10 is unstable, and would split into PbCl2 and PtPbCl6; at 900 K it is unstable, and would split into PbCl2, Pt and Cl2 gas. The products are the lowest mixture of the competing phases at each temperature, as ordered harmonic solids or ideal gases at 1 bar. There are no liquids, so a temperature at which a gas appears is rough. They form no solid solutions, which flatters a hot crystal. Nothing here says how fast it would split. PbCl2 and PtPbCl6 had over 1% of imaginary modes in a small supercell, which were counted as real, so the products' free energy is rough.

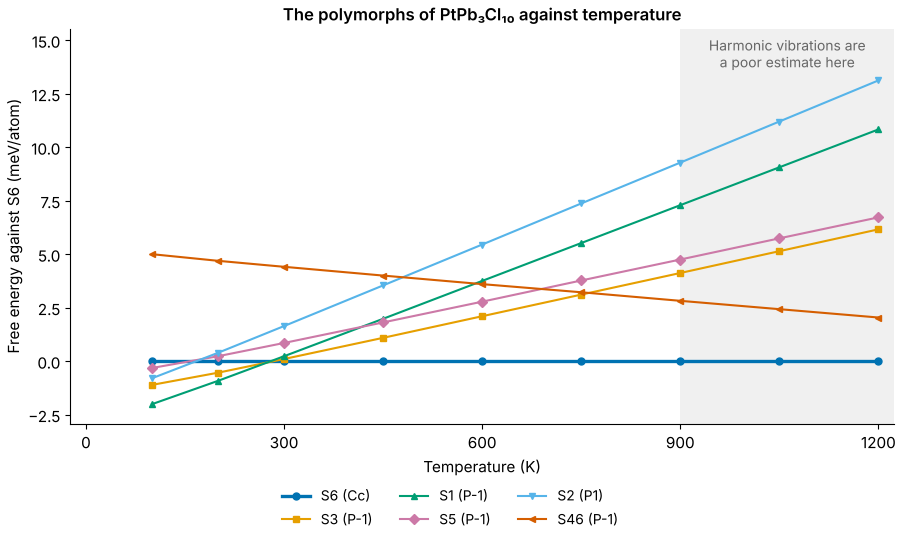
The free energies of the 6 polymorphs that come nearest to the lowest at some temperature up to 900 K, each with harmonic vibrations and any orderings of its own. The lowest is S1 from 100 to 200 K and S6 from 300 to 900 K. The next is S3 at 300 K, 0.1 meV/atom higher, and S46 at 900 K, 2.8 meV/atom higher.

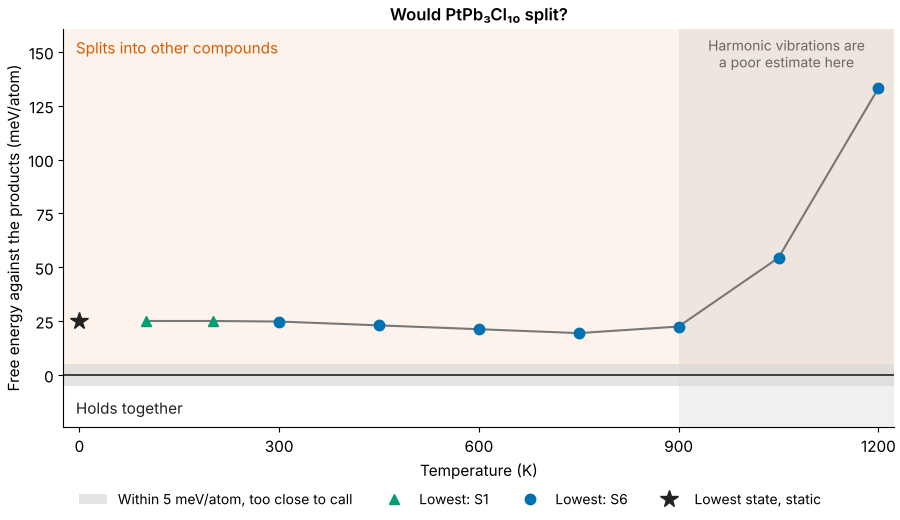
The free energy of the lowest polymorph against the lowest products at each temperature, in the learned potential with harmonic vibrations on both sides. It lies at +24.8 meV/atom at 300 K and +22.5 at 900 K. The products are PbCl2 and PtPbCl6 at 300 K, and PbCl2, Pt and Cl2 gas at 900 K. By 1200 K they are Pt, Cl2 gas and PbCl2 gas. They form no solid solutions, and nothing is allowed to melt.
